# Thermoelectric transport: KRbV3AgO9, polymorph F1

The bands are VASP's, in r²SCAN, with a Hubbard U where the polymorph has one.

The nominal charges in KRbV3AgO9 are K +1, Rb +1, V +5, Ag +1 and O -2.

## Thermoelectric transport in KRbV3AgO9 (F1)

The values are those of one ordering, F1-1, which stands for 81% of the polymorph at 300 K. The other orderings are left out, and so is the scattering by disorder. The bands, and any rates of scattering, are those of the calculation of the carriers.

### From the bands alone

The Seebeck coefficient S is the mean entropy that a carrier takes with it, over its charge. It depends on how the time between collisions changes with energy, and not on its size, so with few carriers, all of one kind, the bands nearly settle it. Rigid bands are filled to each doping. Two simple models show how much it hangs on the scattering: one time for all carriers, and a rate in proportion to the density of states, as sound waves give. σ/τ is the conductivity for each second of that one time. A mean S is tr(σS)/tr σ, in which each direction counts by its conductivity, so off-diagonal terms can put it outside the three entries shown. The second model's rate can turn the sign of S, which is that model's doing and no prediction. Where heat excites about as many carriers as the doping gives, electrons and holes cancel in S, which then hangs on the gap and on the ratio of their times.

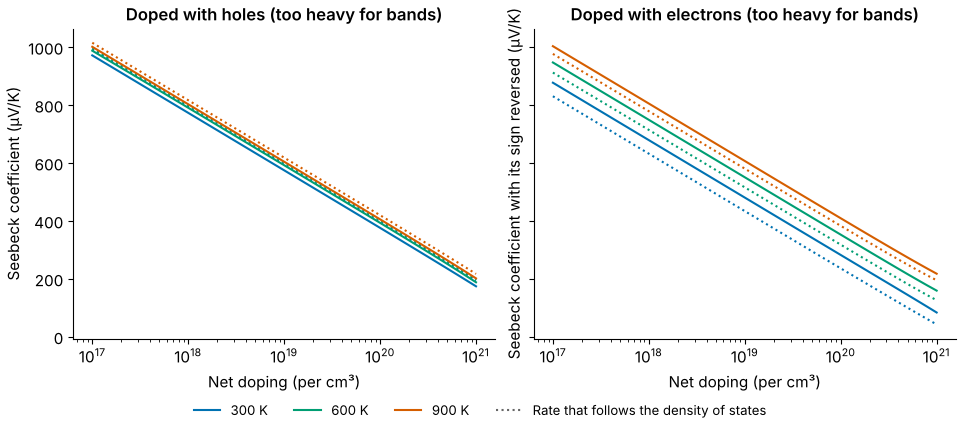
The Seebeck coefficient of KRbV3AgO9 (F1) from its bands alone, for grains side by side. Solid lines give every carrier the same time between collisions, and dotted ones a rate of scattering in proportion to the density of states. Where the carriers are too heavy for bands, the values are only formal.

With holes, which are too heavy for band transport, so that these are formal values, BoltzTraP2's sums give the following, with S in μV/K:

| T (K) | Net doping per cm³ | Fermi level into the band (eV) | S xx | S yy | S zz | Mean S | Mean S in the second model | σ/τ (S/(m s)) |
| --- | --- | --- | --- | --- | --- | --- | --- | --- |
| 300 | 10¹⁷ | −0.260 | +937 | +994 | +964 | +971 | +992 | 4.58×10¹³ |
| 300 | 3×10¹⁷ | −0.232 | +842 | +900 | +869 | +877 | +897 | 1.37×10¹⁴ |
| 300 | 10¹⁸ | −0.201 | +738 | +796 | +765 | +773 | +794 | 4.58×10¹⁴ |
| 300 | 3×10¹⁸ | −0.172 | +644 | +701 | +671 | +678 | +699 | 1.37×10¹⁵ |
| 300 | 10¹⁹ | −0.141 | +540 | +597 | +567 | +575 | +595 | 4.57×10¹⁵ |
| 300 | 3×10¹⁹ | −0.113 | +445 | +503 | +472 | +480 | +500 | 1.37×10¹⁶ |
| 300 | 10²⁰ | −0.081 | +341 | +399 | +368 | +376 | +396 | 4.53×10¹⁶ |
| 300 | 3×10²⁰ | −0.051 | +244 | +303 | +272 | +280 | +301 | 1.33×10¹⁷ |
| 300 | 10²¹ | −0.015 | +133 | +196 | +166 | +174 | +194 | 4.07×10¹⁷ |
| 600 | 10¹⁷ | −0.545 | +958 | +997 | +986 | +988 | +996 | 3.01×10¹³ |
| 600 | 3×10¹⁷ | −0.488 | +864 | +903 | +894 | +894 | +903 | 9.03×10¹³ |
| 600 | 10¹⁸ | −0.426 | +760 | +799 | +791 | +791 | +800 | 3.01×10¹⁴ |
| 600 | 3×10¹⁸ | −0.369 | +665 | +704 | +697 | +696 | +705 | 9.03×10¹⁴ |
| 600 | 10¹⁹ | −0.307 | +561 | +601 | +593 | +592 | +602 | 3.01×10¹⁵ |
| 600 | 3×10¹⁹ | −0.250 | +467 | +506 | +498 | +497 | +507 | 9.01×10¹⁵ |
| 600 | 10²⁰ | −0.187 | +362 | +401 | +394 | +393 | +402 | 2.99×10¹⁶ |
| 600 | 3×10²⁰ | −0.129 | +266 | +305 | +298 | +297 | +306 | 8.81×10¹⁶ |
| 600 | 10²¹ | −0.060 | +155 | +195 | +191 | +188 | +196 | 2.76×10¹⁷ |
| 900 | 10¹⁷ | −0.835 | +968 | +994 | +1022 | +1001 | +1015 | 2.28×10¹³ |
| 900 | 3×10¹⁷ | −0.750 | +873 | +899 | +927 | +906 | +921 | 6.85×10¹³ |
| 900 | 10¹⁸ | −0.657 | +770 | +795 | +824 | +803 | +817 | 2.28×10¹⁴ |
| 900 | 3×10¹⁸ | −0.571 | +675 | +701 | +729 | +708 | +722 | 6.85×10¹⁴ |
| 900 | 10¹⁹ | −0.478 | +571 | +597 | +625 | +604 | +618 | 2.28×10¹⁵ |
| 900 | 3×10¹⁹ | −0.393 | +476 | +502 | +531 | +509 | +524 | 6.83×10¹⁵ |
| 900 | 10²⁰ | −0.298 | +372 | +398 | +427 | +405 | +419 | 2.26×10¹⁶ |
| 900 | 3×10²⁰ | −0.211 | +275 | +301 | +332 | +309 | +324 | 6.68×10¹⁶ |
| 900 | 10²¹ | −0.109 | +165 | +190 | +227 | +201 | +217 | 2.09×10¹⁷ |

With four different tenths of the k-points left out of the fit, the mean S at 300 K and 10¹⁹ holes per cm³ is +575.1, +574.4, +575.1 and +575.1.

With electrons, which are too heavy for band transport, so that these are formal values, BoltzTraP2's sums give the following, with S in μV/K:

| T (K) | Net doping per cm³ | Fermi level into the band (eV) | S xx | S yy | S zz | Mean S | Mean S in the second model | σ/τ (S/(m s)) |
| --- | --- | --- | --- | --- | --- | --- | --- | --- |
| 300 | 10¹⁷ | −0.219 | −876 | −881 | −879 | −877 | −830 | 2.43×10¹⁴ |
| 300 | 3×10¹⁷ | −0.191 | −781 | −786 | −784 | −783 | −736 | 7.28×10¹⁴ |
| 300 | 10¹⁸ | −0.160 | −678 | −683 | −680 | −679 | −632 | 2.43×10¹⁵ |
| 300 | 3×10¹⁸ | −0.131 | −583 | −588 | −586 | −584 | −537 | 7.27×10¹⁵ |
| 300 | 10¹⁹ | −0.100 | −480 | −484 | −482 | −480 | −434 | 2.42×10¹⁶ |
| 300 | 3×10¹⁹ | −0.072 | −385 | −390 | −387 | −386 | −339 | 7.18×10¹⁶ |
| 300 | 10²⁰ | −0.039 | −282 | −286 | −284 | −282 | −236 | 2.32×10¹⁷ |
| 300 | 3×10²⁰ | −0.008 | −189 | −191 | −189 | −188 | −143 | 6.32×10¹⁷ |
| 300 | 10²¹ | +0.032 | −92 | −84 | −82 | −84 | −42 | 1.53×10¹⁸ |
| 600 | 10¹⁷ | −0.496 | −977 | −939 | −936 | −947 | −912 | 1.13×10¹⁴ |
| 600 | 3×10¹⁷ | −0.439 | −883 | −845 | −841 | −852 | −818 | 3.39×10¹⁴ |
| 600 | 10¹⁸ | −0.377 | −779 | −741 | −738 | −749 | −714 | 1.13×10¹⁵ |
| 600 | 3×10¹⁸ | −0.320 | −685 | −646 | −643 | −654 | −619 | 3.38×10¹⁵ |
| 600 | 10¹⁹ | −0.258 | −581 | −543 | −539 | −551 | −516 | 1.13×10¹⁶ |
| 600 | 3×10¹⁹ | −0.201 | −487 | −448 | −444 | −456 | −421 | 3.36×10¹⁶ |
| 600 | 10²⁰ | −0.138 | −384 | −344 | −341 | −352 | −318 | 1.10×10¹⁷ |
| 600 | 3×10²⁰ | −0.079 | −292 | −249 | −246 | −259 | −224 | 3.14×10¹⁷ |
| 600 | 10²¹ | −0.008 | −201 | −146 | −142 | −159 | −126 | 8.81×10¹⁷ |
| 900 | 10¹⁷ | −0.788 | −1046 | −983 | −980 | −1003 | −977 | 7.66×10¹³ |
| 900 | 3×10¹⁷ | −0.703 | −952 | −888 | −886 | −909 | −882 | 2.30×10¹⁴ |
| 900 | 10¹⁸ | −0.609 | −848 | −785 | −782 | −805 | −779 | 7.66×10¹⁴ |
| 900 | 3×10¹⁸ | −0.524 | −754 | −690 | −688 | −711 | −684 | 2.30×10¹⁵ |
| 900 | 10¹⁹ | −0.431 | −650 | −586 | −584 | −607 | −580 | 7.65×10¹⁵ |
| 900 | 3×10¹⁹ | −0.345 | −556 | −492 | −489 | −512 | −486 | 2.29×10¹⁶ |
| 900 | 10²⁰ | −0.251 | −453 | −388 | −386 | −409 | −383 | 7.55×10¹⁶ |
| 900 | 3×10²⁰ | −0.164 | −360 | −294 | −292 | −316 | −290 | 2.20×10¹⁷ |
| 900 | 10²¹ | −0.062 | −263 | −192 | −190 | −218 | −195 | 6.68×10¹⁷ |

With four different tenths of the k-points left out of the fit, the mean S at 300 K and 10¹⁹ electrons per cm³ is −478.9, −479.6, −479.9 and −479.0.

### Limits

The error bar on a Seebeck coefficient from the bands alone is its largest change when a tenth of the k-points is left out of the fit. That covers the sampling alone, and not the functional or the model. Two of the electrons' bands meet within 0.1 eV of the edge. The series rounds such a crossing, which can move the mass by more than its error bar. Spin–orbit coupling is left out of F1-1, though heavy elements make up much of a band edge in the run that relaxed the cell, so that side's mass is uncertain. No power factor is given for holes. The holes' conductivity mass is over 3 electron masses, so they would go only about an atomic spacing between collisions, and band transport doesn't describe them. No power factor is given for electrons. The electrons' conductivity mass is over 3 electron masses, so they would go only about an atomic spacing between collisions, and band transport doesn't describe them. The holes are so heavy that they may hop, and the Seebeck coefficient of a band then doesn't apply. The electrons are so heavy that they may hop, and the Seebeck coefficient of a band then doesn't apply. The bands are taken as rigid, and as they are at 0 K. Whether the crystal can be doped so far, or survives these temperatures, isn't decided here.
